# Band edges against the vacuum: AlAg10B5Se6S8, polymorph F1

The nominal charges in AlAg10B5Se6S8 are Al +3, Ag +1, B +3, Se -2 and S -2.

## Set-up

The slabs are cut from F1-1, the ordering of polymorph F1 that stands for the most weight at 300 K, 94%. The slabs are those of the surface energies, with the same indices.

A crystal's levels have no zero of their own, so a slab ties them to the vacuum. A thin slab's own levels are moved by its faces and by confinement, so the crystal's edges are carried into it instead, by the potential at the cores of the atoms in its middle. The ionisation energy runs from the valence top to the vacuum, and the electron affinity from the conduction bottom. Both depend on the face, through its dipole.

## The crystal

In r²SCAN+rVV10 on a 3×3×3 mesh, VASP printed the potential at each atom's core, and the levels at the k-points of the two edges:

```
 average (electrostatic) potential at core
       1 -30.5000       2 -30.5367       3 -30.7633       4 -30.4882       5 -30.6527
       6 -79.3821       7-141.0570       8-140.7805       9-140.3734      10-140.3469
      11-140.6254      12-140.9278      13-140.8998      14-140.8351      15 -57.7397
      16 -57.9505      17 -57.7309      18 -58.4935      19 -58.1058      20 -58.1234
      21 -94.7035      22 -94.6637      23 -94.8611      24 -94.8626      25 -94.7035
      26 -94.5414      27 -95.1368      28 -94.5583      29 -94.8937      30 -95.2553

 k-point     6 :       0.0000    0.0000    0.3333
  band No.  band energies     occupation 
    144       3.6636      2.00000
    145       3.7591      2.00000
    146       4.0965      2.00000
    147       5.6823      0.00000
    148       5.9753      0.00000
    149       6.2821      0.00000

 k-point     1 :       0.0000    0.0000    0.0000
  band No.  band energies     occupation 
    144       3.6790      2.00000
    145       3.7671      2.00000
    146       3.9749      2.00000
    147       5.3454      0.00000
    148       6.0451      0.00000
    149       6.4231      0.00000
```

The highest filled level is 4.096 eV and the lowest empty one 5.345, on the crystal's own zero. The band structure of this state, which has more k-points and is given with its DFT results, found its top 0.035 eV above the mesh's, so at 4.131 eV, and a gap of 1.214.

## The (1 0 −1) face

The slab has 60 atoms in 2 repeats of the crystal, and as cut is 11.2 Å thick. No thicker one was run in DFT.

This is VASP's electrostatic energy of an electron, averaged over planes, on the slab's own zero. Each pair is a height above the slab's middle in Å and the energy in eV.

```
−12.28 4.883; −11.78 4.883; −11.28 4.883; −10.78 4.883; −10.28 4.883; −9.78 4.883; −9.28 4.882; −8.78 4.881; −8.28 4.873; −7.78 4.841; −7.28 4.699; −6.78 4.098; −6.28 1.784; −5.78 −0.044; −5.28 −1.027; −4.78 −1.930; −4.28 −4.441; −3.78 −4.120; −3.28 −1.308; −2.78 −1.513; −2.28 −7.181; −1.78 −9.745; −1.28 −7.858; −0.78 −4.768; −0.28 −5.376; 0.22 −5.143; 0.72 −4.521; 1.22 −5.109; 1.72 −5.103; 2.22 −4.223; 2.72 −3.238; 3.22 −6.397; 3.72 −8.492; 4.22 −9.498; 4.72 −6.668; 5.22 −3.710; 5.72 −0.340; 6.22 2.778; 6.72 3.555; 7.22 3.721; 7.72 3.754; 8.22 3.761; 8.72 3.762; 9.22 3.762; 9.72 3.762; 10.22 3.762; 10.72 3.762; 11.22 3.762; 11.72 3.762; 12.22 3.762
```

The vacuum level, read 1.5 Å from the cell's edge, is 4.883 eV below the slab and 3.762 above it. It changes by 0.000 eV over the next 0.7 Å inward.

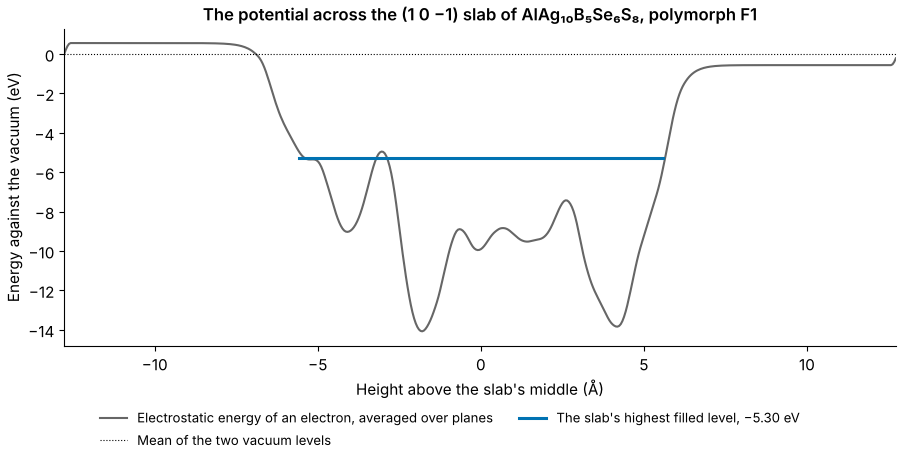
The potential across the (1 0 −1) slab in r²SCAN+rVV10, with the slab's own highest filled level. The step at the cell's edge is the dipole correction.

VASP printed the potential at each atom's core, and the levels at the k-points of the slab's highest filled one and its lowest empty one:

```
 average (electrostatic) potential at core
       1 -35.5233       2 -35.6775       3 -35.6860       4 -35.8018       5 -36.0096
       6 -36.4897       7 -36.4789       8 -36.8109       9 -36.0805      10 -36.6909
      11 -84.5430      12 -85.7525      13-145.4262      14-145.5658      15-146.0030
      16-145.8889      17-145.7193      18-146.2180      19-145.6223      20-146.1715
      21-146.3901      22-147.0700      23-146.8830      24-146.9799      25-146.1309
      26-146.6342      27-145.5893      28-146.5675      29 -62.3495      30 -62.5580
      31 -62.7598      32 -62.5995      33 -63.4655      34 -63.4305      35 -63.2705
      36 -63.5902      37 -63.7636      38 -64.2001      39 -64.1749      40 -63.5283
      41 -99.5007      42 -99.1822      43 -99.6256      44 -99.3458      45 -99.4819
      46 -99.6494      47 -99.4769      48 -99.5866      49-100.6143      50-100.1986
      51-100.1961      52-100.1576      53-100.4026      54-100.3211      55-100.5967
      56-100.6665      57-100.8720      58-100.3874      59-100.7633      60-100.8738

 k-point     2 :       0.3333    0.0000    0.0000
  band No.  band energies     occupation 
    290      -1.4199      2.00000
    291      -1.2840      2.00000
    292      -0.9775      2.00000
    293      -0.2524      0.00000
    294       0.3226      0.00000
    295       0.5125      0.00000
```

The potential at each atom's core, in eV, is compared with that at the same site of the crystal. The atoms marked as inner give the shift between the two zeros, and the others show how far the face's influence reaches.

| Atom | Height (Å) | In the slab | In the crystal | Shift | Inner |
| --- | --- | --- | --- | --- | --- |
| Se 29 | −5.85 | −62.349 | −57.740 | −4.610 |  |
| Se 30 | −5.83 | −62.558 | −57.950 | −4.608 |  |
| Ag 41 | −5.62 | −99.501 | −94.704 | −4.797 |  |
| Ag 44 | −4.93 | −99.346 | −94.541 | −4.804 |  |
| Ag 43 | −4.79 | −99.626 | −94.863 | −4.763 |  |
| Ag 42 | −4.27 | −99.182 | −94.558 | −4.624 |  |
| Ag 45 | −4.11 | −99.482 | −94.894 | −4.588 |  |
| Se 31 | −4.05 | −62.760 | −58.123 | −4.636 |  |
| Ag 47 | −4.02 | −99.477 | −95.137 | −4.340 |  |
| Ag 46 | −3.86 | −99.649 | −94.861 | −4.788 |  |
| Se 32 | −3.68 | −62.599 | −58.106 | −4.494 |  |
| Se 33 | −3.11 | −63.465 | −58.493 | −4.972 |  |
| S 13 | −2.28 | −145.426 | −140.373 | −5.053 |  |
| Ag 48 | −2.25 | −99.587 | −94.664 | −4.923 |  |
| B 1 | −2.12 | −35.523 | −30.653 | −4.871 | yes |
| S 14 | −2.08 | −145.566 | −140.835 | −4.731 | yes |
| S 15 | −2.05 | −146.003 | −140.900 | −5.103 | yes |
| B 2 | −1.95 | −35.678 | −30.537 | −5.141 | yes |
| Al 11 | −1.87 | −84.543 | −79.382 | −5.161 | yes |
| Se 34 | −1.63 | −63.431 | −57.731 | −5.700 | yes |
| S 16 | −1.62 | −145.889 | −140.928 | −4.961 | yes |
| S 17 | −1.38 | −145.719 | −140.625 | −5.094 | yes |
| Ag 49 | −1.33 | −100.614 | −95.255 | −5.359 | yes |
| B 3 | −1.24 | −35.686 | −30.500 | −5.186 | yes |
| B 4 | −1.12 | −35.802 | −30.488 | −5.314 | yes |
| S 18 | −1.01 | −146.218 | −141.057 | −5.161 | yes |
| B 5 | −1.01 | −36.010 | −30.763 | −5.246 | yes |
| S 19 | −0.28 | −145.622 | −140.347 | −5.275 | yes |
| Ag 50 | −0.28 | −100.199 | −94.704 | −5.495 | yes |
| S 20 | −0.09 | −146.172 | −140.780 | −5.391 | yes |
| Ag 51 | 0.09 | −100.196 | −94.704 | −5.493 | yes |
| Se 35 | 0.13 | −63.270 | −57.740 | −5.531 | yes |
| Ag 52 | 0.62 | −100.158 | −94.558 | −5.599 | yes |
| Se 36 | 0.79 | −63.590 | −57.950 | −5.640 | yes |
| Ag 53 | 1.07 | −100.403 | −94.863 | −5.540 | yes |
| Ag 54 | 1.12 | −100.321 | −94.541 | −5.780 | yes |
| Ag 55 | 1.50 | −100.597 | −94.894 | −5.703 | yes |
| Se 37 | 1.58 | −63.764 | −58.123 | −5.640 | yes |
| Ag 56 | 2.02 | −100.666 | −94.861 | −5.805 | yes |
| Se 38 | 2.03 | −64.200 | −58.106 | −6.094 | yes |
| Ag 57 | 2.08 | −100.872 | −95.137 | −5.735 | yes |
| Se 39 | 2.53 | −64.175 | −58.493 | −5.681 |  |
| S 21 | 3.21 | −146.390 | −140.373 | −6.017 |  |
| Al 12 | 3.26 | −85.752 | −79.382 | −6.370 |  |
| Ag 58 | 3.45 | −100.387 | −94.664 | −5.724 |  |
| S 23 | 3.53 | −146.883 | −140.900 | −5.983 |  |
| B 6 | 3.59 | −36.490 | −30.653 | −5.837 |  |
| B 7 | 3.62 | −36.479 | −30.537 | −5.942 |  |
| S 22 | 3.91 | −147.070 | −140.835 | −6.235 |  |
| B 8 | 3.93 | −36.811 | −30.500 | −6.311 |  |
| S 24 | 4.16 | −146.980 | −140.928 | −6.052 |  |
| S 25 | 4.25 | −146.131 | −140.625 | −5.505 |  |
| Ag 59 | 4.30 | −100.763 | −95.255 | −5.508 |  |
| B 9 | 4.53 | −36.081 | −30.488 | −5.592 |  |
| B 10 | 4.63 | −36.691 | −30.763 | −5.928 |  |
| Ag 60 | 4.65 | −100.874 | −94.704 | −6.170 |  |
| S 26 | 4.69 | −146.634 | −141.057 | −5.577 |  |
| Se 40 | 4.93 | −63.528 | −57.731 | −5.797 |  |
| S 27 | 5.37 | −145.589 | −140.347 | −5.242 |  |
| S 28 | 5.51 | −146.567 | −140.780 | −5.787 |  |

The 27 inner atoms' mean shift is −5.398 eV, with a scatter of 0.160 about a slope that, if it went on, would drop 1.08 eV from the middle to a side.

No band edges are taken from this face, since its two sides differ, and its middle holds a field of about 0.2 V/Å, in a slab 11 Å thick. Its own highest filled level lies 5.86 and 4.74 eV under the vacuum below and above.

## The (011) face

The slab has 60 atoms in 2 repeats of the crystal, and as cut is 14.6 Å thick. No thicker one was run in DFT.

This is VASP's electrostatic energy of an electron, averaged over planes, on the slab's own zero. Each pair is a height above the slab's middle in Å and the energy in eV.

```
−14.01 5.724; −13.51 5.724; −13.01 5.724; −12.51 5.723; −12.01 5.723; −11.51 5.723; −11.01 5.722; −10.51 5.721; −10.01 5.719; −9.51 5.709; −9.01 5.665; −8.51 5.449; −8.01 4.444; −7.51 0.827; −7.01 −0.302; −6.51 −1.805; −6.01 −4.953; −5.51 −4.584; −5.01 −2.397; −4.51 −4.291; −4.01 −4.997; −3.51 −6.006; −3.01 −6.684; −2.51 −3.837; −2.01 −3.477; −1.51 −4.175; −1.01 −2.929; −0.51 −3.471; −0.01 −6.803; 0.49 −4.987; 0.99 −4.634; 1.49 −5.751; 1.99 −4.655; 2.49 −4.384; 2.99 −5.823; 3.49 −5.142; 3.99 −6.481; 4.49 −7.716; 4.99 −5.826; 5.49 −5.202; 5.99 −4.710; 6.49 −1.630; 6.99 −0.484; 7.49 −1.064; 7.99 1.178; 8.49 2.872; 8.99 3.958; 9.49 4.188; 9.99 4.237; 10.49 4.247; 10.99 4.248; 11.49 4.248; 11.99 4.248; 12.49 4.248; 12.99 4.248; 13.49 4.247; 13.99 4.247
```

The vacuum level, read 1.5 Å from the cell's edge, is 5.724 eV below the slab and 4.248 above it. It changes by 0.001 eV over the next 0.7 Å inward.

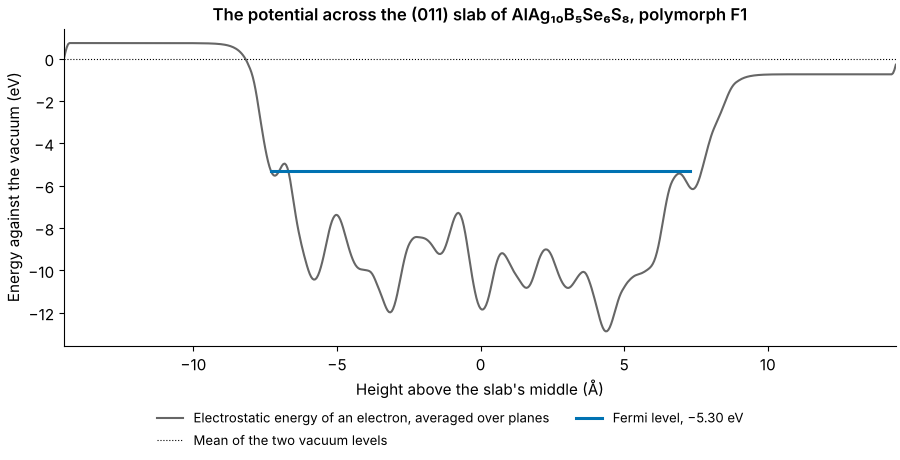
The potential across the (011) slab in r²SCAN+rVV10, with its Fermi level. The step at the cell's edge is the dipole correction.

At each point of the relaxation the driver returned the mean vacuum level and the held cores' mean potential, in eV.

| Point | Vacuum | Cores | Difference |
| --- | --- | --- | --- |
| 1 | 4.985 | −91.804 | 96.789 |
| 2 | 4.986 | −91.807 | 96.793 |

```
 E-fermi :  -0.3111     XC(G=0):  -5.7369     alpha+bet : -4.7113
```

The slab's Fermi level is −0.311 eV, so its work function is 6.04 and 4.56 eV below and above. The crystal has a gap and this slab has none, so the face's own states hold the Fermi level, and it gives no band edges.

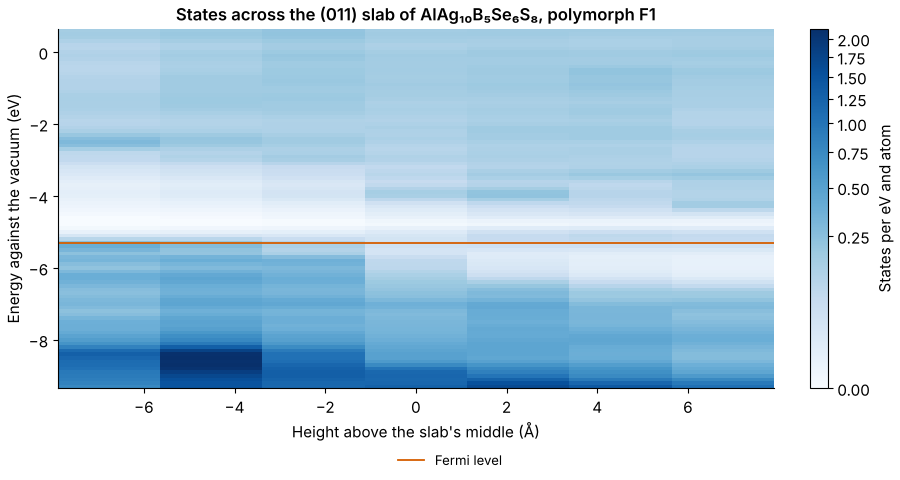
The density of states in slices across the (011) slab in r²SCAN+rVV10, counting only what lies within the atoms' spheres, with each atom shared between its two nearest slices. It comes from a 3×2×1 mesh with each level broadened by a Gaussian of 0.1 eV, so edges are blurred and a wide band can show false dips. The colour scale is stretched at its low end, so that faint states show.

## The (100) face

The slab has 60 atoms in 2 repeats of the crystal, and as cut is 14.3 Å thick. No thicker one was run in DFT.

This is VASP's electrostatic energy of an electron, averaged over planes, on the slab's own zero. Each pair is a height above the slab's middle in Å and the energy in eV.

```
−13.84 5.504; −13.34 5.505; −12.84 5.505; −12.34 5.505; −11.84 5.505; −11.34 5.506; −10.84 5.506; −10.34 5.506; −9.84 5.504; −9.34 5.493; −8.84 5.433; −8.34 5.129; −7.84 3.711; −7.34 −0.246; −6.84 −1.925; −6.34 −3.058; −5.84 −6.002; −5.34 −7.052; −4.84 −2.705; −4.34 −1.948; −3.84 −3.192; −3.34 −3.430; −2.84 −4.317; −2.34 −4.632; −1.84 −4.561; −1.34 −5.965; −0.84 −5.614; −0.34 −3.566; 0.16 −5.566; 0.66 −7.085; 1.16 −5.117; 1.66 −4.926; 2.16 −5.660; 2.66 −5.138; 3.16 −4.154; 3.66 −4.220; 4.16 −5.705; 4.66 −6.466; 5.16 −6.199; 5.66 −6.050; 6.16 −4.449; 6.66 −0.572; 7.16 0.549; 7.66 2.042; 8.16 3.795; 8.66 4.223; 9.16 4.309; 9.66 4.326; 10.16 4.330; 10.66 4.331; 11.16 4.331; 11.66 4.331; 12.16 4.331; 12.66 4.331; 13.16 4.331; 13.66 4.331
```

The vacuum level, read 1.5 Å from the cell's edge, is 5.505 eV below the slab and 4.331 above it. It changes by 0.000 eV over the next 0.7 Å inward.

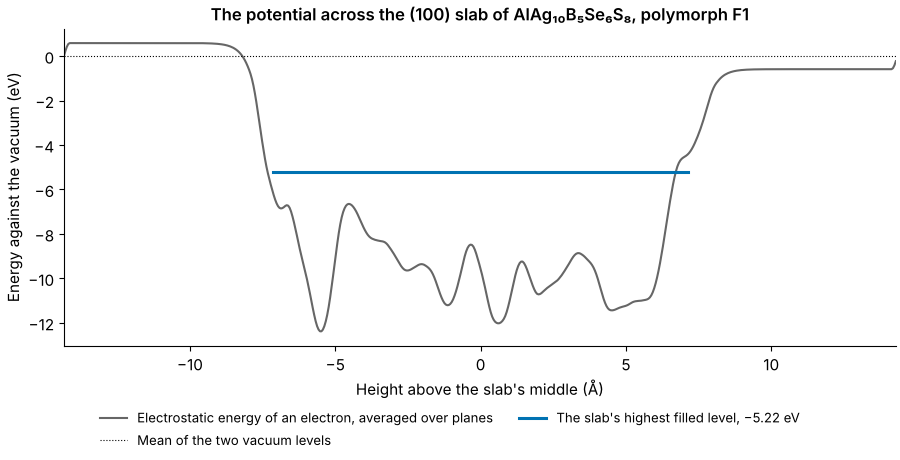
The potential across the (100) slab in r²SCAN+rVV10, with the slab's own highest filled level. The step at the cell's edge is the dipole correction.

VASP printed the potential at each atom's core, and the levels at the k-points of the slab's highest filled one and its lowest empty one:

```
 average (electrostatic) potential at core
       1 -34.7612       2 -34.4020       3 -34.4715       4 -34.8266       5 -35.2498
       6 -35.5811       7 -35.7938       8 -35.6716       9 -35.7974      10 -36.0811
      11 -83.8027      12 -84.6062      13-144.4197      14-144.9781      15-144.2656
      16-144.2770      17-144.8782      18-145.1812      19-144.5694      20-145.1208
      21-145.8190      22-146.1908      23-145.7118      24-146.0399      25-146.1324
      26-145.7878      27-145.8008      28-145.7959      29 -62.4410      30 -62.5915
      31 -63.0670      32 -62.3294      33 -62.4323      34 -62.6652      35 -63.3123
      36 -63.1411      37 -64.0259      38 -63.4079      39 -62.7530      40 -62.8288
      41 -99.2034      42 -99.2461      43 -99.1910      44 -99.4320      45 -99.1815
      46 -99.5630      47 -99.9010      48-100.0038      49 -99.2822      50 -99.4381
      51 -99.7620      52-100.2949      53-100.3146      54-100.0011      55-100.1968
      56 -99.9928      57-100.0923      58-100.6377      59 -99.8888      60-100.6147

 k-point     3 :       0.0000    0.3333    0.0000
  band No.  band energies     occupation 
    290      -0.8993      2.00000
    291      -0.7521      2.00000
    292      -0.3025      1.67647
    293      -0.2602      0.31323
    294       0.5926      0.00000
    295       0.7454      0.00000
```

The potential at each atom's core, in eV, is compared with that at the same site of the crystal. The atoms marked as inner give the shift between the two zeros, and the others show how far the face's influence reaches.

| Atom | Height (Å) | In the slab | In the crystal | Shift | Inner |
| --- | --- | --- | --- | --- | --- |
| S 14 | −7.26 | −144.978 | −141.057 | −3.921 |  |
| S 13 | −7.20 | −144.420 | −140.835 | −3.585 |  |
| S 16 | −6.58 | −144.277 | −140.928 | −3.349 |  |
| B 1 | −6.53 | −34.761 | −30.653 | −4.109 |  |
| B 2 | −6.52 | −34.402 | −30.763 | −3.639 |  |
| S 15 | −5.99 | −144.266 | −140.780 | −3.485 |  |
| B 3 | −5.89 | −34.471 | −30.500 | −3.971 |  |
| Ag 42 | −5.61 | −99.246 | −94.894 | −4.352 |  |
| S 17 | −5.45 | −144.878 | −140.900 | −3.978 |  |
| Se 29 | −5.43 | −62.441 | −58.106 | −4.335 |  |
| Ag 41 | −5.41 | −99.203 | −94.704 | −4.500 |  |
| S 18 | −5.25 | −145.181 | −140.625 | −4.556 |  |
| B 4 | −5.00 | −34.827 | −30.537 | −4.290 |  |
| S 19 | −4.22 | −144.569 | −140.373 | −4.196 |  |
| Se 30 | −4.18 | −62.592 | −57.950 | −4.641 |  |
| Ag 43 | −3.61 | −99.191 | −94.664 | −4.527 |  |
| Al 11 | −3.60 | −83.803 | −79.382 | −4.421 |  |
| Ag 44 | −3.17 | −99.432 | −94.863 | −4.569 |  |
| Ag 45 | −2.88 | −99.181 | −94.704 | −4.478 |  |
| Se 31 | −2.51 | −63.067 | −58.493 | −4.574 | yes |
| Se 32 | −2.31 | −62.329 | −57.740 | −4.590 | yes |
| Ag 46 | −2.23 | −99.563 | −94.861 | −4.702 | yes |
| Se 33 | −2.05 | −62.432 | −57.731 | −4.701 | yes |
| Ag 47 | −1.40 | −99.901 | −95.137 | −4.764 | yes |
| Se 34 | −1.15 | −62.665 | −58.123 | −4.542 | yes |
| Ag 48 | −1.13 | −100.004 | −95.255 | −4.748 | yes |
| S 20 | −1.11 | −145.121 | −140.347 | −4.774 | yes |
| B 5 | −0.91 | −35.250 | −30.488 | −4.762 | yes |
| Ag 49 | −0.68 | −99.282 | −94.558 | −4.724 | yes |
| Ag 50 | −0.10 | −99.438 | −94.541 | −4.897 | yes |
| S 21 | 0.10 | −145.819 | −140.835 | −4.984 | yes |
| B 6 | 0.45 | −35.581 | −30.653 | −4.928 | yes |
| Ag 51 | 0.53 | −99.762 | −94.704 | −5.058 | yes |
| S 22 | 0.62 | −146.191 | −141.057 | −5.134 | yes |
| S 23 | 0.76 | −145.712 | −140.780 | −4.931 | yes |
| B 7 | 0.77 | −35.794 | −30.763 | −5.030 | yes |
| S 24 | 1.15 | −146.040 | −140.928 | −5.112 | yes |
| B 8 | 1.54 | −35.672 | −30.500 | −5.172 | yes |
| S 25 | 1.87 | −146.132 | −140.900 | −5.233 | yes |
| Se 35 | 1.93 | −63.312 | −58.106 | −5.206 | yes |
| S 26 | 2.04 | −145.788 | −140.625 | −5.162 | yes |
| B 9 | 2.21 | −35.797 | −30.537 | −5.261 | yes |
| Ag 52 | 2.68 | −100.295 | −94.894 | −5.401 |  |
| S 27 | 2.72 | −145.801 | −140.373 | −5.427 |  |
| Se 36 | 3.17 | −63.141 | −57.950 | −5.191 |  |
| Ag 53 | 3.37 | −100.315 | −94.664 | −5.651 |  |
| Al 12 | 3.65 | −84.606 | −79.382 | −5.224 |  |
| Ag 56 | 4.32 | −99.993 | −94.861 | −5.132 |  |
| Ag 54 | 4.34 | −100.001 | −94.863 | −5.138 |  |
| Ag 55 | 4.44 | −100.197 | −94.704 | −5.493 |  |
| Se 37 | 4.72 | −64.026 | −58.493 | −5.532 |  |
| Se 38 | 4.81 | −63.408 | −57.740 | −5.668 |  |
| Ag 58 | 5.31 | −100.638 | −95.255 | −5.382 |  |
| Se 39 | 5.46 | −62.753 | −57.731 | −5.022 |  |
| Ag 60 | 5.70 | −100.615 | −94.541 | −6.073 |  |
| B 10 | 5.98 | −36.081 | −30.488 | −5.593 |  |
| Ag 57 | 6.01 | −100.092 | −95.137 | −4.956 |  |
| Ag 59 | 6.03 | −99.889 | −94.558 | −5.331 |  |
| Se 40 | 6.58 | −62.829 | −58.123 | −4.705 |  |
| S 28 | 7.39 | −145.796 | −140.347 | −5.449 |  |

The 23 inner atoms' mean shift is −4.913 eV, with a scatter of 0.071 about a slope that, if it went on, would drop 1.02 eV from the middle to a side.

No band edges are taken from this face, since its two sides differ, and its middle holds a field of about 0.1 V/Å, in a slab 14 Å thick. Its own highest filled level lies 5.81 and 4.63 eV under the vacuum below and above.

## Limits

The faces are clean and in vacuum. Water, adsorbates or another termination add dipoles, which would move these levels. Spin–orbit coupling is left out, and would move an edge that lies on a heavy element. (1 0 −1) gives no band edges, since its two sides differ, and its middle holds a field of about 0.2 V/Å, in a slab 11 Å thick. (011) gives no band edges, since its slab has no gap, so the face's own states set the potential inside it. (100) gives no band edges, since its two sides differ, and its middle holds a field of about 0.1 V/Å, in a slab 14 Å thick.
